# The electronic properties of each polymorph of ZnCr2CuI2Br8

The nominal charges in ZnCr2CuI2Br8 are Zn +2, Cr +3, Cu +2, I -1 and Br -1. A search with a learned interatomic potential found its low states, of which a few were chosen to stand for the rest. The states were relaxed in DFT (VASP 6.6.1, r²SCAN+rVV10, PAW, a cutoff of 600 eV, no spin-orbit coupling and no U), keeping their symmetry. They were picked by the potential's energies, as the lowest states of the close polymorphs and of some unlike ones, with samples of the orderings, so some low states are left out. The relaxations used a coarser k-mesh than the final energies and bands. Spins started parallel, so other magnetic orders weren't tried here. A structure is given by its space group, its conventional cell in Å and degrees, and one atom of each site, with its Wyckoff position and fractional coordinates. Wave vectors and meshes refer to the primitive cell that was calculated, which isn't always the one printed. An atom's neighbours are those within 1.2 times the distance of its nearest, with each distance scaled by the two atoms' covalent radii, and any within the sum of those radii.

The states, with their space group (at a looser tolerance than in the listed structures), their energy in meV per atom above the lowest in DFT and in the learned potential, their volume in Å³/atom, and their r²SCAN+rVV10 gap in eV:
F2-1 (one ordering of polymorph F2), P-1: 0.0, 0.0, 28.52, 0.45, spin-polarised
F2-4 (an ordering of polymorph F2), P-1: +2.3, +1.9, 28.33, 0.44, spin-polarised
S230 (an ordered state), Cm: +2.5, +7.2, 28.20, metal, spin-polarised
F3-1 (one ordering of polymorph F3), P1: +3.8, +2.3, 27.46, 0.47, spin-polarised
F1-1 (one ordering of polymorph F1), P1: +4.3, +4.0, 28.15, 0.21, spin-polarised
F2-53 (an ordering of polymorph F2), P1: +4.4, +5.5, 28.70, 0.42, spin-polarised
F1-21 (an ordering of polymorph F1), P1: +5.0, +6.3, 28.15, 0.39, spin-polarised
F3-15 (an ordering of polymorph F3), P1: +6.0, +4.6, 27.48, 0.39, spin-polarised
F1-66 (an ordering of polymorph F1), P1: +6.7, +8.0, 28.16, 0.35, spin-polarised
S24 (an ordered state), P1: +6.8, +4.8, 27.33, 0.36, spin-polarised
F1-205 (an ordering of polymorph F1), P1: +7.2, +10.6, 28.36, 0.40, spin-polarised
S325 (an ordered state of polymorph S230), P1: +7.3, +7.6, 28.50, 0.12, not fully relaxed, spin-polarised
S400 (an ordered state), P1: +7.7, +8.0, 27.90, 0.37, spin-polarised
S81 (an ordered state), P1: +7.9, +5.9, 27.37, 0.41, spin-polarised
S75 (an ordered state), P1: +8.1, +5.8, 27.36, 0.44, spin-polarised
S214 (an ordered state), P1: +8.2, +7.1, 27.31, 0.44, spin-polarised
F2-219 (an ordering of polymorph F2), P1: +8.3, +10.6, 28.48, 0.68, spin-polarised
S313 (an ordered state), P1: +9.1, +7.6, 28.48, 0.17, not fully relaxed, spin-polarised
S220 (an ordered state), C2: +9.3, +7.1, 27.16, metal, spin-polarised
F3-262 (an ordering of polymorph F3), P1: +9.4, +8.5, 27.44, 0.39, spin-polarised
S1283 (an ordered state), P1: +9.5, +11.6, 31.36, 0.47, spin-polarised
F1-517 (an ordering of polymorph F1), P1: +11.6, +14.3, 28.01, 0.24, spin-polarised
F3-566 (an ordering of polymorph F3), P1: +11.9, +12.8, 27.54, 0.30, spin-polarised
F2-393 (an ordering of polymorph F2), P1: +13.7, +16.0, 27.61, 0.56, spin-polarised
F3-728 (an ordering of polymorph F3), P1: +15.3, +16.4, 27.66, 0.46, spin-polarised
F1-1087 (an ordering of polymorph F1), P1: +18.4, +21.3, 28.55, 0.49, spin-polarised
F3-1003 (an ordering of polymorph F3), P1: +19.3, +23.1, 27.79, 0.40, spin-polarised
F2-535 (an ordering of polymorph F2), P1: +26.6, +22.6, 28.03, 0.03, spin-polarised
F1-SQS (a special quasirandom structure of polymorph F1), P1: +78.4, +86.9, 27.56, 0.06, spin-polarised

The polymorphs in DFT, with the static energy of the lowest state calculated for each, in meV per atom above the lowest of all and then against the competing mixture:
F2: 0.0, +51.6
S230: +2.5, +54.1
F3: +3.8, +55.4
F1: +4.3, +55.9
S24: +6.8, +58.4
S400: +7.7, +59.3
S81: +7.9, +59.5
S75: +8.1, +59.7
S214: +8.2, +59.8
S313: +9.1, +60.7
S220: +9.3, +60.9
S1283: +9.5, +61.0
In static DFT ZnCr2CuI2Br8 lies 51.6 meV/atom above CrBr3, Cu5I6, ZnBr2 and I2, which are DFT's lowest mixture of the solids that the potential put in a mixture at any temperature. With the potential's free energies shifted by DFT, the lowest polymorph with DFT and its free energy above the products in meV per atom are F2 at +51.4 at 100 K, F2 at +49.7 at 300 K, F2 at +46.7 at 450 K, F1 at +47.5 at 600 K and F3 at +50.1 at 900 K. On that basis, at 100, 300 and 450 K ZnCr2CuI2Br8 is unstable, and would split into CrBr3, Cu5I6, I2 and ZnBr2; at 600 K it is unstable, and would split into CrBr3, Cu5I6, ZnBr2 and I2 gas; at 900 K it is unstable, and would split into CrBr3, CuI, I2 gas and ZnBr2 gas.

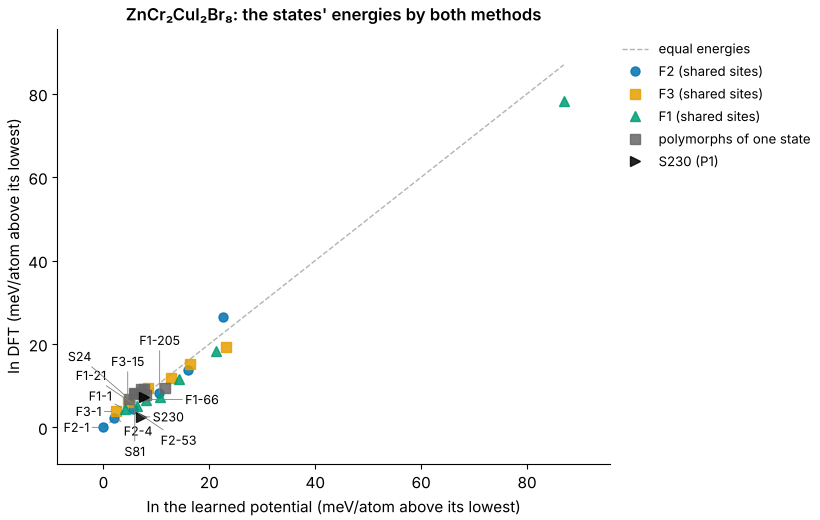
The static energies of the 29 states calculated in r²SCAN+rVV10 against the learned potential's, by polymorph. Both put F2-1 lowest. After a common shift the two differ by 2.6 meV/atom, as a root mean square.

## Each polymorph's properties

Each polymorph has its own properties, averaged over its own orderings and no others. An ordering's share is the potential's, for all the orderings that it stands for, times the Boltzmann factor of what DFT changes in the energy of its cell. Where one ordering's DFT energy is rough, its polymorph keeps the potential's shares, and DFT moves no weight. An error of 1 meV per atom in a large cell is several kT, so DFT's shares can fall on one ordering by chance, and the average under the potential's own shares follows in brackets. The spread is that over the orderings. The polymorphs' properties are for static structures, with no thermal expansion and no shift of the gap by vibrations.

Polymorph F2 at 100 K: F2-1 98%, F2-4 1.9%. That is 1.1 effective orderings, and DFT moved 4.5% of the weight.
volume: 28.52 Å³/atom, spread 0.03 (28.51)
r²SCAN+rVV10 gap: 0.450 eV, spread 0.002 (0.450)
r²SCAN+rVV10 direct gap: 1.037 eV, spread 0.018 (1.032)
net moment: 0.500 μB/atom
mean inverse hole mass: 0.19 per electron mass, spread 0.02 (0.20)
mean inverse electron mass: 0.31 per electron mass, spread 0.00 (0.32)

Polymorph F2 at 200 K: F2-1 49%, F2-53 27%, F2-4 23%, F2-219 1.5%. That is 2.8 effective orderings, and DFT moved 24% of the weight.
volume: 28.53 Å³/atom, spread 0.13 (28.44)
r²SCAN+rVV10 gap: 0.444 eV, spread 0.032 (0.445)
r²SCAN+rVV10 direct gap: 0.983 eV, spread 0.057 (0.982)
net moment: 0.500 μB/atom
mean inverse hole mass: 0.22 per electron mass, spread 0.07 (0.26)
mean inverse electron mass: 0.31 per electron mass, spread 0.03 (0.32)

Polymorph F2 at 300 K: F2-53 52%, F2-4 21%, F2-1 14%, F2-219 13%. That is 2.8 effective orderings, and DFT moved 39% of the weight.
volume: 28.57 Å³/atom, spread 0.15 (28.47)
r²SCAN+rVV10 gap: 0.462 eV, spread 0.085 (0.442)
r²SCAN+rVV10 direct gap: 0.939 eV, spread 0.048 (0.951)
net moment: 0.500 μB/atom
mean inverse hole mass: 0.22 per electron mass, spread 0.08 (0.26)
mean inverse electron mass: 0.28 per electron mass, spread 0.05 (0.31)

Polymorph F2 at 450 K: F2-53 52%, F2-219 33%, F2-4 11%, F2-1 3.3%. That is 2.5 effective orderings, and DFT moved 23% of the weight.
volume: 28.57 Å³/atom, spread 0.16 (28.54)
r²SCAN+rVV10 gap: 0.510 eV, spread 0.120 (0.464)
r²SCAN+rVV10 direct gap: 0.913 eV, spread 0.044 (0.928)
net moment: 0.500 μB/atom, spread 0.000 (0.500)
mean inverse hole mass: 0.22 per electron mass, spread 0.08 (0.23)
mean inverse electron mass: 0.25 per electron mass, spread 0.06 (0.28)

Polymorph F2 at 600 K: F2-219 45%, F2-53 44%, F2-4 6.4%, F2-393 3.0%, F2-1 1.3%. That is 2.5 effective orderings, and DFT moved 18% of the weight.
volume: 28.54 Å³/atom, spread 0.21 (28.55)
r²SCAN+rVV10 gap: 0.543 eV, spread 0.127 (0.497)
r²SCAN+rVV10 direct gap: 0.898 eV, spread 0.049 (0.909)
net moment: 0.500 μB/atom, spread 0.001 (0.500)
mean inverse hole mass: 0.24 per electron mass, spread 0.08 (0.23)
mean inverse electron mass: 0.23 per electron mass, spread 0.06 (0.26)

Polymorph F2 at 750 K: F2-219 51%, F2-53 37%, F2-393 6.7%, F2-4 4.3%. That is 2.5 effective orderings, and DFT moved 16% of the weight.
volume: 28.50 Å³/atom, spread 0.26 (28.51)
r²SCAN+rVV10 gap: 0.562 eV, spread 0.127 (0.515)
r²SCAN+rVV10 direct gap: 0.885 eV, spread 0.066 (0.876)
net moment: 0.500 μB/atom, spread 0.003 (0.498)
mean inverse hole mass: 0.25 per electron mass, spread 0.07 (0.24)
mean inverse electron mass: 0.22 per electron mass, spread 0.06 (0.24)

Polymorph F2 at 900 K: F2-219 53%, F2-53 32%, F2-393 11%, F2-4 3.1%, F2-535 1.1%. That is 2.5 effective orderings, and DFT moved 15% of the weight.
volume: 28.45 Å³/atom, spread 0.32 (28.45)
r²SCAN+rVV10 gap: 0.569 eV, spread 0.133 (0.505)
r²SCAN+rVV10 direct gap: 0.868 eV, spread 0.103 (0.818)
net moment: 0.499 μB/atom, spread 0.007 (0.494)
mean inverse hole mass: 0.25 per electron mass, spread 0.07 (0.24)
mean inverse electron mass: 0.22 per electron mass, spread 0.06 (0.23)

Polymorph F2 at 1050 K: F2-219 52%, F2-53 27%, F2-393 15%, F2-535 3.3%, F2-4 2.3%. That is 2.7 effective orderings, and DFT moved 17% of the weight.
volume: 28.39 Å³/atom, spread 0.35 (28.37)
r²SCAN+rVV10 gap: 0.564 eV, spread 0.150 (0.471)
r²SCAN+rVV10 direct gap: 0.842 eV, spread 0.157 (0.736)
net moment: 0.498 μB/atom, spread 0.012 (0.488)
mean inverse hole mass: 0.26 per electron mass, spread 0.07 (0.25)
mean inverse electron mass: 0.22 per electron mass, spread 0.06 (0.22)

Polymorph F2 at 1200 K: F2-219 50%, F2-53 23%, F2-393 18%, F2-535 7.2%, F2-4 1.8%. That is 2.9 effective orderings, and DFT moved 21% of the weight.
volume: 28.34 Å³/atom, spread 0.38 (28.29)
r²SCAN+rVV10 gap: 0.547 eV, spread 0.180 (0.420)
r²SCAN+rVV10 direct gap: 0.804 eV, spread 0.219 (0.642)
net moment: 0.495 μB/atom, spread 0.018 (0.481)
mean inverse hole mass: 0.26 per electron mass, spread 0.06 (0.25)
mean inverse electron mass: 0.22 per electron mass, spread 0.06 (0.21)

Polymorph F2 at 1500 K: F2-219 42%, F2-393 21%, F2-535 20%, F2-53 16%, F2-4 1.1%. That is 3.5 effective orderings, and DFT moved 28% of the weight.
volume: 28.25 Å³/atom, spread 0.39 (28.18)
r²SCAN+rVV10 gap: 0.478 eV, spread 0.245 (0.315)
r²SCAN+rVV10 direct gap: 0.689 eV, spread 0.329 (0.467)
net moment: 0.486 μB/atom, spread 0.027 (0.468)
mean inverse hole mass: 0.26 per electron mass, spread 0.05 (0.25)
mean inverse electron mass: 0.21 per electron mass, spread 0.06 (0.20)

Polymorph F2 at 1800 K: F2-535 36%, F2-219 32%, F2-393 20%, F2-53 11%. That is 3.5 effective orderings, and DFT moved 27% of the weight.
volume: 28.17 Å³/atom, spread 0.36 (28.12)
r²SCAN+rVV10 gap: 0.388 eV, spread 0.283 (0.235)
r²SCAN+rVV10 direct gap: 0.554 eV, spread 0.388 (0.344)
net moment: 0.475 μB/atom, spread 0.032 (0.458)
mean inverse hole mass: 0.26 per electron mass, spread 0.05 (0.25)
mean inverse electron mass: 0.21 per electron mass, spread 0.06 (0.20)

Polymorph S230, which is taken as one ordered structure:
volume: 28.20 Å³/atom
share that is metallic: 1.00
r²SCAN+rVV10 gap: 0.000 eV
net moment: 0.399 μB/atom
density of states at the Fermi level: 0.245 per eV and atom

Polymorph F3 at 100 K: F3-1 96%, F3-15 3.8%. That is 1.1 effective orderings, and DFT moved 1.7% of the weight.
volume: 27.47 Å³/atom, spread 0.00 (27.47)
r²SCAN+rVV10 gap: 0.465 eV, spread 0.015 (0.466)
r²SCAN+rVV10 direct gap: 0.619 eV, spread 0.019 (0.620)
net moment: 0.500 μB/atom
mean inverse hole mass: 0.18 per electron mass, spread 0.01 (0.18)
mean inverse electron mass: 0.20 per electron mass, spread 0.00 (0.20)

Polymorph F3 at 200 K: F3-15 56%, F3-1 40%, F3-262 4.2%. That is 2.1 effective orderings, and DFT moved 8.9% of the weight.
volume: 27.47 Å³/atom, spread 0.01 (27.47)
r²SCAN+rVV10 gap: 0.419 eV, spread 0.040 (0.427)
r²SCAN+rVV10 direct gap: 0.562 eV, spread 0.051 (0.571)
net moment: 0.500 μB/atom
mean inverse hole mass: 0.21 per electron mass, spread 0.04 (0.21)
mean inverse electron mass: 0.18 per electron mass, spread 0.01 (0.18)

Polymorph F3 at 300 K: F3-15 46%, F3-262 31%, F3-566 15%, F3-1 7.9%. That is 3.0 effective orderings, and DFT moved 26% of the weight.
volume: 27.47 Å³/atom, spread 0.03 (27.47)
r²SCAN+rVV10 gap: 0.382 eV, spread 0.041 (0.399)
r²SCAN+rVV10 direct gap: 0.510 eV, spread 0.081 (0.540)
net moment: 0.500 μB/atom, spread 0.001 (0.500)
mean inverse hole mass: 0.20 per electron mass, spread 0.10 (0.20)
mean inverse electron mass: 0.19 per electron mass, spread 0.02 (0.18)

Polymorph F3 at 450 K: F3-566 45%, F3-262 32%, F3-15 10%, F3-728 6.2%, F3-1003 5.7%. That is 3.1 effective orderings, and DFT moved 44% of the weight.
volume: 27.52 Å³/atom, spread 0.09 (27.46)
r²SCAN+rVV10 gap: 0.354 eV, spread 0.053 (0.381)
r²SCAN+rVV10 direct gap: 0.440 eV, spread 0.108 (0.518)
net moment: 0.497 μB/atom, spread 0.011 (0.500)
mean inverse hole mass: 0.25 per electron mass, spread 0.13 (0.16)
mean inverse electron mass: 0.19 per electron mass, spread 0.03 (0.20)

Polymorph F3 at 600 K: F3-566 40%, F3-1003 25%, F3-262 17%, F3-728 15%, F3-15 2.4%. That is 3.6 effective orderings, and DFT moved 41% of the weight.
volume: 27.60 Å³/atom, spread 0.13 (27.50)
r²SCAN+rVV10 gap: 0.368 eV, spread 0.060 (0.370)
r²SCAN+rVV10 direct gap: 0.429 eV, spread 0.096 (0.483)
net moment: 0.488 μB/atom, spread 0.021 (0.499)
mean inverse hole mass: 0.28 per electron mass, spread 0.11 (0.20)
mean inverse electron mass: 0.17 per electron mass, spread 0.04 (0.20)

Polymorph F3 at 750 K: F3-1003 47%, F3-566 26%, F3-728 19%, F3-262 8.1%. That is 3.1 effective orderings, and DFT moved 38% of the weight.
volume: 27.67 Å³/atom, spread 0.13 (27.55)
r²SCAN+rVV10 gap: 0.386 eV, spread 0.056 (0.376)
r²SCAN+rVV10 direct gap: 0.435 eV, spread 0.082 (0.464)
net moment: 0.478 μB/atom, spread 0.024 (0.496)
mean inverse hole mass: 0.28 per electron mass, spread 0.08 (0.25)
mean inverse electron mass: 0.15 per electron mass, spread 0.04 (0.19)

Polymorph F3 at 900 K: F3-1003 61%, F3-728 18%, F3-566 16%, F3-262 4.1%. That is 2.3 effective orderings, and DFT moved 40% of the weight.
volume: 27.71 Å³/atom, spread 0.11 (27.61)
r²SCAN+rVV10 gap: 0.397 eV, spread 0.048 (0.387)
r²SCAN+rVV10 direct gap: 0.439 eV, spread 0.069 (0.459)
net moment: 0.471 μB/atom, spread 0.023 (0.490)
mean inverse hole mass: 0.27 per electron mass, spread 0.07 (0.27)
mean inverse electron mass: 0.14 per electron mass, spread 0.04 (0.17)

Polymorph F3 at 1050 K: F3-1003 71%, F3-728 16%, F3-566 10%, F3-262 2.3%. That is 1.9 effective orderings, and DFT moved 34% of the weight.
volume: 27.74 Å³/atom, spread 0.10 (27.66)
r²SCAN+rVV10 gap: 0.402 eV, spread 0.041 (0.397)
r²SCAN+rVV10 direct gap: 0.440 eV, spread 0.060 (0.457)
net moment: 0.466 μB/atom, spread 0.022 (0.482)
mean inverse hole mass: 0.27 per electron mass, spread 0.06 (0.28)
mean inverse electron mass: 0.13 per electron mass, spread 0.03 (0.15)

Polymorph F3 at 1200 K: F3-1003 77%, F3-728 14%, F3-566 6.9%, F3-262 1.4%. That is 1.6 effective orderings, and DFT moved 27% of the weight.
volume: 27.75 Å³/atom, spread 0.08 (27.69)
r²SCAN+rVV10 gap: 0.404 eV, spread 0.035 (0.403)
r²SCAN+rVV10 direct gap: 0.440 eV, spread 0.053 (0.455)
net moment: 0.463 μB/atom, spread 0.020 (0.476)
mean inverse hole mass: 0.26 per electron mass, spread 0.05 (0.28)
mean inverse electron mass: 0.12 per electron mass, spread 0.03 (0.14)

Polymorph F3 at 1500 K: F3-1003 85%, F3-728 11%, F3-566 3.6%. That is 1.4 effective orderings, and DFT moved 16% of the weight.
volume: 27.77 Å³/atom, spread 0.07 (27.74)
r²SCAN+rVV10 gap: 0.405 eV, spread 0.027 (0.407)
r²SCAN+rVV10 direct gap: 0.438 eV, spread 0.043 (0.449)
net moment: 0.460 μB/atom, spread 0.017 (0.467)
mean inverse hole mass: 0.25 per electron mass, spread 0.04 (0.27)
mean inverse electron mass: 0.12 per electron mass, spread 0.02 (0.13)

Polymorph F3 at 1800 K: F3-1003 89%, F3-728 8.1%, F3-566 2.2%. That is 1.2 effective orderings, and DFT moved 10% of the weight.
volume: 27.78 Å³/atom, spread 0.05 (27.76)
r²SCAN+rVV10 gap: 0.406 eV, spread 0.022 (0.407)
r²SCAN+rVV10 direct gap: 0.436 eV, spread 0.037 (0.443)
net moment: 0.458 μB/atom, spread 0.015 (0.462)
mean inverse hole mass: 0.25 per electron mass, spread 0.03 (0.26)
mean inverse electron mass: 0.12 per electron mass, spread 0.02 (0.12)

Polymorph F1 at 100 K: F1-21 87%, F1-1 8.8%, F1-205 3.3%. That is 1.3 effective orderings, and DFT moved 86% of the weight.
volume: 28.16 Å³/atom, spread 0.04 (28.15)
r²SCAN+rVV10 gap: 0.375 eV, spread 0.051 (0.219)
r²SCAN+rVV10 direct gap: 0.930 eV, spread 0.095 (1.021)
net moment: 0.498 μB/atom, spread 0.013 (0.500)
mean inverse hole mass: 0.53 per electron mass, spread 0.08 (0.77)
mean inverse electron mass: 0.60 per electron mass, spread 0.08 (0.67)

Polymorph F1 at 200 K: F1-21 52%, F1-205 34%, F1-66 8.5%, F1-1 5.5%. That is 2.5 effective orderings, and DFT moved 50% of the weight.
volume: 28.22 Å³/atom, spread 0.10 (28.15)
r²SCAN+rVV10 gap: 0.380 eV, spread 0.043 (0.288)
r²SCAN+rVV10 direct gap: 0.761 eV, spread 0.239 (0.976)
net moment: 0.476 μB/atom, spread 0.034 (0.499)
mean inverse hole mass: 0.49 per electron mass, spread 0.10 (0.66)
mean inverse electron mass: 0.47 per electron mass, spread 0.20 (0.64)

Polymorph F1 at 300 K: F1-205 52%, F1-21 31%, F1-66 12%, F1-1 3.0%, F1-517 2.1%. That is 2.6 effective orderings, and DFT moved 45% of the weight.
volume: 28.26 Å³/atom, spread 0.11 (28.17)
r²SCAN+rVV10 gap: 0.381 eV, spread 0.040 (0.335)
r²SCAN+rVV10 direct gap: 0.657 eV, spread 0.240 (0.896)
net moment: 0.463 μB/atom, spread 0.036 (0.494)
mean inverse hole mass: 0.46 per electron mass, spread 0.10 (0.59)
mean inverse electron mass: 0.39 per electron mass, spread 0.21 (0.59)

Polymorph F1 at 450 K: F1-205 57%, F1-21 17%, F1-66 13%, F1-517 11%, F1-1 1.5%. That is 2.6 effective orderings, and DFT moved 36% of the weight.
volume: 28.26 Å³/atom, spread 0.13 (28.20)
r²SCAN+rVV10 gap: 0.371 eV, spread 0.055 (0.354)
r²SCAN+rVV10 direct gap: 0.597 eV, spread 0.213 (0.766)
net moment: 0.459 μB/atom, spread 0.035 (0.483)
mean inverse hole mass: 0.44 per electron mass, spread 0.09 (0.51)
mean inverse electron mass: 0.35 per electron mass, spread 0.19 (0.50)

Polymorph F1 at 600 K: F1-205 51%, F1-517 22%, F1-66 11%, F1-21 11%, F1-1087 4.5%. That is 3.0 effective orderings, and DFT moved 23% of the weight.
volume: 28.25 Å³/atom, spread 0.16 (28.21)
r²SCAN+rVV10 gap: 0.359 eV, spread 0.072 (0.350)
r²SCAN+rVV10 direct gap: 0.584 eV, spread 0.195 (0.683)
net moment: 0.464 μB/atom, spread 0.036 (0.478)
mean inverse hole mass: 0.42 per electron mass, spread 0.09 (0.47)
mean inverse electron mass: 0.33 per electron mass, spread 0.17 (0.42)

Polymorph F1 at 750 K: F1-205 42%, F1-517 30%, F1-1087 11%, F1-66 8.7%, F1-21 7.1%. That is 3.4 effective orderings, and DFT moved 14% of the weight.
volume: 28.24 Å³/atom, spread 0.18 (28.21)
r²SCAN+rVV10 gap: 0.354 eV, spread 0.085 (0.348)
r²SCAN+rVV10 direct gap: 0.597 eV, spread 0.192 (0.654)
net moment: 0.470 μB/atom, spread 0.035 (0.478)
mean inverse hole mass: 0.41 per electron mass, spread 0.08 (0.44)
mean inverse electron mass: 0.32 per electron mass, spread 0.15 (0.38)

Polymorph F1 at 900 K: F1-205 34%, F1-517 34%, F1-1087 19%, F1-66 6.8%, F1-21 4.9%. That is 3.6 effective orderings, and DFT moved 8.5% of the weight.
volume: 28.25 Å³/atom, spread 0.20 (28.23)
r²SCAN+rVV10 gap: 0.357 eV, spread 0.096 (0.352)
r²SCAN+rVV10 direct gap: 0.623 eV, spread 0.197 (0.656)
net moment: 0.475 μB/atom, spread 0.034 (0.481)
mean inverse hole mass: 0.41 per electron mass, spread 0.08 (0.42)
mean inverse electron mass: 0.31 per electron mass, spread 0.13 (0.35)

Polymorph F1 at 1050 K: F1-517 35%, F1-1087 28%, F1-205 28%, F1-66 5.4%, F1-21 3.5%. That is 3.5 effective orderings, and DFT moved 5.9% of the weight.
volume: 28.27 Å³/atom, spread 0.22 (28.26)
r²SCAN+rVV10 gap: 0.364 eV, spread 0.103 (0.360)
r²SCAN+rVV10 direct gap: 0.652 eV, spread 0.203 (0.673)
net moment: 0.480 μB/atom, spread 0.032 (0.484)
mean inverse hole mass: 0.41 per electron mass, spread 0.07 (0.42)
mean inverse electron mass: 0.30 per electron mass, spread 0.12 (0.33)

Polymorph F1 at 1200 K: F1-1087 36%, F1-517 34%, F1-205 23%, F1-66 4.3%, F1-21 2.6%. That is 3.3 effective orderings, and DFT moved 4.3% of the weight.
volume: 28.29 Å³/atom, spread 0.23 (28.28)
r²SCAN+rVV10 gap: 0.374 eV, spread 0.108 (0.370)
r²SCAN+rVV10 direct gap: 0.681 eV, spread 0.206 (0.694)
net moment: 0.484 μB/atom, spread 0.030 (0.486)
mean inverse hole mass: 0.41 per electron mass, spread 0.07 (0.41)
mean inverse electron mass: 0.29 per electron mass, spread 0.11 (0.31)

Polymorph F1 at 1500 K: F1-1087 49%, F1-517 31%, F1-205 15%, F1-66 2.9%, F1-21 1.6%. That is 2.8 effective orderings, and DFT moved 2.4% of the weight.
volume: 28.34 Å³/atom, spread 0.24 (28.33)
r²SCAN+rVV10 gap: 0.394 eV, spread 0.111 (0.391)
r²SCAN+rVV10 direct gap: 0.731 eV, spread 0.204 (0.737)
net moment: 0.489 μB/atom, spread 0.026 (0.490)
mean inverse hole mass: 0.41 per electron mass, spread 0.06 (0.42)
mean inverse electron mass: 0.28 per electron mass, spread 0.10 (0.29)

Polymorph F1 at 1800 K: F1-1087 60%, F1-517 26%, F1-205 11%, F1-66 2.0%, F1-21 1.0%. That is 2.3 effective orderings, and DFT moved 1.5% of the weight.
volume: 28.37 Å³/atom, spread 0.23 (28.37)
r²SCAN+rVV10 gap: 0.411 eV, spread 0.109 (0.409)
r²SCAN+rVV10 direct gap: 0.769 eV, spread 0.196 (0.772)
net moment: 0.492 μB/atom, spread 0.022 (0.493)
mean inverse hole mass: 0.42 per electron mass, spread 0.06 (0.42)
mean inverse electron mass: 0.27 per electron mass, spread 0.08 (0.28)

Polymorph S24, which is taken as one ordered structure:
volume: 27.33 Å³/atom
r²SCAN+rVV10 gap: 0.360 eV
r²SCAN+rVV10 direct gap: 0.451 eV
net moment: 0.500 μB/atom
mean inverse hole mass: 0.04 per electron mass
mean inverse electron mass: 0.09 per electron mass

Polymorph S400, which is taken as one ordered structure:
volume: 27.90 Å³/atom
r²SCAN+rVV10 gap: 0.371 eV
r²SCAN+rVV10 direct gap: 1.015 eV
net moment: 0.500 μB/atom
mean inverse hole mass: 0.68 per electron mass
mean inverse electron mass: 0.64 per electron mass

Polymorph S81, which is taken as one ordered structure:
volume: 27.37 Å³/atom
r²SCAN+rVV10 gap: 0.414 eV
r²SCAN+rVV10 direct gap: 0.528 eV
net moment: 0.500 μB/atom
mean inverse hole mass: 0.29 per electron mass
mean inverse electron mass: 0.30 per electron mass

Polymorph S75, which is taken as one ordered structure:
volume: 27.36 Å³/atom
r²SCAN+rVV10 gap: 0.440 eV
r²SCAN+rVV10 direct gap: 0.526 eV
net moment: 0.500 μB/atom
mean inverse hole mass: 0.10 per electron mass
mean inverse electron mass: 0.52 per electron mass

Polymorph S214, which is taken as one ordered structure:
volume: 27.31 Å³/atom
r²SCAN+rVV10 gap: 0.443 eV
r²SCAN+rVV10 direct gap: 0.481 eV
net moment: 0.500 μB/atom
mean inverse hole mass: 0.20 per electron mass
mean inverse electron mass: 0.07 per electron mass

Polymorph S313, which is taken as one ordered structure:
volume: 28.48 Å³/atom
r²SCAN+rVV10 gap: 0.170 eV
r²SCAN+rVV10 direct gap: 0.170 eV
net moment: 0.429 μB/atom
mean inverse hole mass: -0.05 per electron mass (negative, so the band's curvature isn't resolved)
mean inverse electron mass: -2.16 per electron mass (negative, so the band's curvature isn't resolved)

Polymorph S220, which is taken as one ordered structure:
volume: 27.16 Å³/atom
share that is metallic: 1.00
r²SCAN+rVV10 gap: 0.000 eV
net moment: 0.428 μB/atom
density of states at the Fermi level: 0.191 per eV and atom

Polymorph S1283, which is taken as one ordered structure:
volume: 31.36 Å³/atom
r²SCAN+rVV10 gap: 0.466 eV
r²SCAN+rVV10 direct gap: 0.701 eV
net moment: 0.500 μB/atom
mean inverse hole mass: 0.06 per electron mass
mean inverse electron mass: 0.05 per electron mass

The average r²SCAN+rVV10 gap of polymorph F2 at 300 K, as each ordering's share times its value:
F2-53: 0.5227 × 0.419 = 0.2192
F2-4: 0.2067 × 0.441 = 0.0912
F2-1: 0.1407 × 0.451 = 0.0634
F2-219: 0.1296 × 0.680 = 0.0882
The sum is 0.4620 over shares of 0.9997, which gives 0.462 eV.

The average r²SCAN+rVV10 gap of polymorph F2 at 900 K, as each ordering's share times its value:
F2-219: 0.5290 × 0.680 = 0.3600
F2-53: 0.3169 × 0.419 = 0.1329
F2-393: 0.1080 × 0.559 = 0.0604
F2-4: 0.0307 × 0.441 = 0.0136
F2-535: 0.0113 × 0.029 = 0.0003
F2-1: 0.0040 × 0.451 = 0.0018
The sum is 0.5689 over shares of 1.0000, which gives 0.569 eV.

The average r²SCAN+rVV10 gap of polymorph F3 at 300 K, as each ordering's share times its value:
F3-15: 0.4629 × 0.388 = 0.1794
F3-262: 0.3076 × 0.390 = 0.1198
F3-566: 0.1474 × 0.299 = 0.0441
F3-1: 0.0787 × 0.468 = 0.0368
F3-728: 0.0028 × 0.460 = 0.0013
F3-1003: 0.0008 × 0.403 = 0.0003
The sum is 0.3817 over shares of 1.0001, which gives 0.382 eV.

The average r²SCAN+rVV10 gap of polymorph F3 at 900 K, as each ordering's share times its value:
F3-1003: 0.6127 × 0.403 = 0.2470
F3-728: 0.1848 × 0.460 = 0.0850
F3-566: 0.1587 × 0.299 = 0.0475
F3-262: 0.0414 × 0.390 = 0.0161
F3-15: 0.0024 × 0.388 = 0.0009
The sum is 0.3965 over shares of 0.9999, which gives 0.397 eV.

The average r²SCAN+rVV10 gap of polymorph F1 at 300 K, as each ordering's share times its value:
F1-205: 0.5186 × 0.398 = 0.2064
F1-21: 0.3065 × 0.391 = 0.1199
F1-66: 0.1241 × 0.347 = 0.0431
F1-1: 0.0298 × 0.210 = 0.0063
F1-517: 0.0207 × 0.237 = 0.0049
The sum is 0.3805 over shares of 0.9998, which gives 0.381 eV.

The average r²SCAN+rVV10 gap of polymorph F1 at 900 K, as each ordering's share times its value:
F1-205: 0.3435 × 0.398 = 0.1367
F1-517: 0.3416 × 0.237 = 0.0811
F1-1087: 0.1935 × 0.492 = 0.0952
F1-66: 0.0685 × 0.347 = 0.0238
F1-21: 0.0491 × 0.391 = 0.0192
F1-1: 0.0039 × 0.210 = 0.0008
The sum is 0.3568 over shares of 1.0000, which gives 0.357 eV.

The mean density of states of polymorph F2 at 300 K, per eV and atom, every 0.2 eV from -8 eV, with each ordering's valence top or Fermi level at 0:
0.00 0.00 0.00 0.00 0.00 0.07 1.22 1.83 0.44 0.02 0.00 0.01 0.12 0.27 0.33 0.35 0.55 0.64 0.71 0.96 1.21 1.22 1.15 1.16 1.09 1.18 1.29 1.34 1.39 1.51 1.55 1.43 1.33 1.24 1.16 1.13 1.17 0.77 0.28 0.13 0.14 0.01 0.09 0.11 0.14 0.02 0.15 0.54 0.52 0.18 0.04 0.10 0.34 0.77 1.01 0.82 0.42 0.08 0.02 0.04 0.15 0.27 0.20 0.08 0.16 0.24 0.19 0.13 0.23 0.36 0.39 0.42 0.48 0.50 0.54

The mean density of states of polymorph F2 at 900 K, per eV and atom, every 0.2 eV from -8 eV, with each ordering's valence top or Fermi level at 0:
0.00 0.00 0.00 0.00 0.02 0.15 0.65 1.53 1.13 0.10 0.01 0.03 0.07 0.21 0.34 0.37 0.49 0.63 0.73 0.83 1.03 1.21 1.18 1.15 1.13 1.21 1.24 1.30 1.34 1.44 1.49 1.45 1.32 1.33 1.20 1.15 1.13 0.84 0.43 0.31 0.17 0.01 0.04 0.12 0.20 0.07 0.09 0.32 0.48 0.34 0.16 0.12 0.29 0.54 0.83 0.88 0.59 0.27 0.06 0.04 0.10 0.21 0.23 0.12 0.09 0.18 0.23 0.19 0.18 0.29 0.39 0.38 0.48 0.49 0.53

The mean density of states of polymorph F3 at 300 K, per eV and atom, every 0.2 eV from -8 eV, with each ordering's valence top or Fermi level at 0:
0.00 0.00 0.00 0.00 0.00 0.00 0.09 1.32 1.93 0.24 0.00 0.00 0.01 0.20 0.45 0.38 0.50 0.65 0.91 1.09 1.02 0.94 1.00 1.08 1.22 1.29 1.29 1.35 1.44 1.46 1.36 1.31 1.38 1.25 1.22 1.07 0.85 0.73 0.68 0.47 0.16 0.02 0.15 0.15 0.04 0.00 0.01 0.30 0.76 0.34 0.01 0.05 0.34 0.50 0.97 1.02 0.63 0.08 0.11 0.26 0.24 0.09 0.01 0.09 0.18 0.24 0.16 0.04 0.01 0.11 0.29 0.47 0.50 0.49 0.50 0.56 0.59

The mean density of states of polymorph F3 at 900 K, per eV and atom, every 0.2 eV from -8 eV, with each ordering's valence top or Fermi level at 0:
0.00 0.00 0.00 0.00 0.00 0.00 0.02 0.43 1.57 1.34 0.21 0.00 0.00 0.03 0.21 0.49 0.59 0.62 0.69 0.91 1.09 1.06 1.00 1.03 1.16 1.23 1.29 1.30 1.39 1.37 1.37 1.34 1.34 1.34 1.30 1.20 1.11 0.95 0.65 0.48 0.23 0.02 0.12 0.16 0.07 0.00 0.04 0.27 0.47 0.46 0.18 0.06 0.24 0.46 0.81 0.95 0.72 0.32 0.08 0.14 0.23 0.23 0.07 0.09 0.10 0.11 0.18 0.16 0.08 0.10 0.20 0.39 0.53 0.52 0.52 0.55 0.57

The mean density of states of polymorph F1 at 300 K, per eV and atom, every 0.2 eV from -8 eV, with each ordering's valence top or Fermi level at 0:
0.00 0.00 0.00 0.00 0.00 0.09 0.76 1.05 1.04 0.60 0.04 0.00 0.04 0.13 0.30 0.52 0.60 0.63 0.68 0.86 1.06 1.14 1.07 1.09 1.16 1.23 1.29 1.35 1.35 1.36 1.35 1.40 1.42 1.38 1.35 1.28 1.08 0.75 0.46 0.31 0.13 0.01 0.10 0.14 0.11 0.01 0.09 0.31 0.54 0.38 0.10 0.06 0.24 0.63 0.95 0.89 0.60 0.20 0.05 0.08 0.15 0.21 0.19 0.09 0.08 0.13 0.21 0.23 0.13 0.24 0.36 0.46 0.48 0.52 0.57 0.54

The mean density of states of polymorph F1 at 900 K, per eV and atom, every 0.2 eV from -8 eV, with each ordering's valence top or Fermi level at 0:
0.00 0.00 0.00 0.00 0.00 0.08 0.54 1.14 1.33 0.46 0.02 0.00 0.02 0.13 0.32 0.51 0.63 0.64 0.69 0.91 1.09 1.10 1.03 1.07 1.14 1.23 1.30 1.34 1.40 1.39 1.36 1.38 1.37 1.35 1.30 1.23 1.07 0.80 0.52 0.30 0.14 0.04 0.09 0.11 0.12 0.02 0.10 0.33 0.54 0.34 0.12 0.05 0.29 0.66 0.92 0.87 0.59 0.19 0.11 0.16 0.15 0.14 0.12 0.06 0.10 0.20 0.23 0.15 0.10 0.24 0.35 0.45 0.50 0.52 0.53 0.56

